# Bound pairs of defects: Cs6KTlZn6Au4Cl24, polymorph F1

The nominal charges in Cs6KTlZn6Au4Cl24 are Cs +1, K +1, Tl +1, Zn +2, Au +1 and Cl -1.

Defects of opposite charge attract, and two antisites that undo each other can sit side by side. So the cheapest neutral exchanges or pairs of vacancies were put in one cell and relaxed, the first on its chosen site and the second on the nearest site of its kind. A vacancy near its own interstitial wasn't tried. Such a pair may heal, but where it doesn't it can be much cheaper than the two apart. Such a cell is neutral, but its dipole still meets its images. That is taken away as for two point charges, of the size that the two have when apart, in the static permittivity, and half of it joins the error bar, taken at their nominal charges if those are larger.

The supercell of 84 atoms, the settings of VASP's r²SCAN+rVV10, the formation energy and the crystal's chemical potentials are those of the native point defects. There the perfect cell's energy was −1320.6135 eV, and HSE06's band edges gave E_v = −0.590 eV and a gap of 4.47 eV.

## The K-on-Tl antisite with the Tl-on-K antisite

The two sites are 5.66 Å apart in the perfect crystal. VASP printed this energy after each step of the relaxation, in eV, and then these last iterations.

```
   1 F= -.13203631E+04 E0= -.13203631E+04  d E =-.241205E-26
   1 F= -.13204225E+04 E0= -.13204225E+04  d E =-.132042E+04
   2 F= -.13204405E+04 E0= -.13204405E+04  d E =-.132044E+04
   3 F= -.13204466E+04 E0= -.13204466E+04  d E =-.132045E+04
   4 F= -.13204515E+04 E0= -.13204515E+04  d E =-.132045E+04
   5 F= -.13204539E+04 E0= -.13204539E+04  d E =-.132045E+04
   6 F= -.13204560E+04 E0= -.13204560E+04  d E =-.132046E+04
   7 F= -.13204564E+04 E0= -.13204564E+04  d E =-.132046E+04
   1 F= -.13204567E+04 E0= -.13204567E+04  d E =-.133040E-30

       N       E                     dE             d eps       ncg     rms          rms(c)
...
DAV:   3    -0.132045678780E+04    0.41889E-01   -0.18304E-01   784   0.713E-01    0.583E-01
DAV:   4    -0.132045754055E+04   -0.75275E-03   -0.63634E-02   912   0.488E-01    0.503E-01
DAV:   5    -0.132045741212E+04    0.12843E-03   -0.62938E-03   800   0.173E-01    0.290E-01
DAV:   6    -0.132045697140E+04    0.44072E-03   -0.63232E-04   600   0.991E-02    0.145E-01
DAV:   7    -0.132045669143E+04    0.27997E-03   -0.92837E-04   712   0.118E-01    0.741E-02
DAV:   8    -0.132045667135E+04    0.20082E-04   -0.53733E-04   488   0.554E-02
   1 F= -.13204567E+04 E0= -.13204567E+04  d E =-.133040E-30

  free  energy   TOTEN  =     -1320.45667135 eV
  energy  without entropy=    -1320.45667135  energy(sigma->0) =    -1320.45667135
```

With the other k-point the same atoms gave this.

```
   1 F= -.13204609E+04 E0= -.13204609E+04  d E =-.643520E-33
```

Among the native defects, the two relaxed states gave these values.

| State | E_defect − E_perfect (eV) | Far atoms' constant (V) | E_corr (eV) | E_f against the pure elements, at E_F = 0 (eV) |
|---|---|---|---|---|
| K-on-Tl antisite at 0 | 45.052 | 0.000 | 0.000 | −2.06 |
| Tl-on-K antisite at 0 | −44.894 | 0.000 | 0.000 | 2.21 |

The pair's cell lies −1320.4567 − (−1320.6135) = 0.157 eV from the perfect one, and its largest force ended at 0.027 eV/Å. The relaxation and the second sampling of k took 17 min of wall time on 16 CPU cores. Far apart the two are cheapest at charges 0 and 0, where they cost (45.052) + (0.000) + (−44.894) + (0.000) = 0.158 eV, counting each one's difference and its correction. Their binding energy is 0.158 − (0.157) = 0.00 ± 0.01 eV, where a positive value means that they attract. The error bar covers the k-points, the corrections and the three relaxations, and leaves out strain between images and the functional. An exchange adds and removes nothing, so the pair costs 0.16 eV under any conditions.

## The Cs-on-K antisite with the K-on-Cs antisite

The two sites are 5.20 Å apart in the perfect crystal. VASP printed this energy after each step of the relaxation, in eV, and then these last iterations.

```
   1 F= -.13199249E+04 E0= -.13199249E+04  d E =-.178781E-30
   1 F= -.13202351E+04 E0= -.13202351E+04  d E =-.132024E+04
   2 F= -.13203116E+04 E0= -.13203116E+04  d E =-.132031E+04
   3 F= -.13203418E+04 E0= -.13203418E+04  d E =-.132034E+04
   4 F= -.13203553E+04 E0= -.13203553E+04  d E =-.132036E+04
   5 F= -.13203701E+04 E0= -.13203701E+04  d E =-.132037E+04
   6 F= -.13203756E+04 E0= -.13203756E+04  d E =-.132038E+04
   7 F= -.13203802E+04 E0= -.13203802E+04  d E =-.132038E+04
   8 F= -.13203834E+04 E0= -.13203834E+04  d E =-.132038E+04
   9 F= -.13203851E+04 E0= -.13203851E+04  d E =-.132039E+04
   1 F= -.13203873E+04 E0= -.13203873E+04  d E =-.340429E-20
   1 F= -.13203276E+04 E0= -.13203276E+04  d E =-.836850E-19
   1 F= -.13203882E+04 E0= -.13203882E+04  d E =-.176640E-21

       N       E                     dE             d eps       ncg     rms          rms(c)
...
DAV:   9    -0.132039011608E+04    0.31402E-02   -0.34359E-02  1008   0.554E-01    0.365E-01
DAV:  10    -0.132038891688E+04    0.11992E-02   -0.11940E-02  1000   0.424E-01    0.224E-01
DAV:  11    -0.132038860295E+04    0.31393E-03   -0.60954E-03   792   0.208E-01    0.179E-01
DAV:  12    -0.132038830817E+04    0.29478E-03   -0.14254E-03   792   0.139E-01    0.133E-01
DAV:  13    -0.132038813581E+04    0.17236E-03   -0.37135E-04   472   0.156E-01    0.587E-02
DAV:  14    -0.132038816473E+04   -0.28925E-04   -0.11786E-03   704   0.783E-02
   1 F= -.13203882E+04 E0= -.13203882E+04  d E =-.176640E-21

  free  energy   TOTEN  =     -1320.38816473 eV
  energy  without entropy=    -1320.38816473  energy(sigma->0) =    -1320.38816473
```

With the other k-point the same atoms gave this.

```
   1 F= -.13203894E+04 E0= -.13203894E+04  d E =-.473988E-21
```

Among the native defects, the two relaxed states gave these values.

| State | E_defect − E_perfect (eV) | Far atoms' constant (V) | E_corr (eV) | E_f against the pure elements, at E_F = 0 (eV) |
|---|---|---|---|---|
| Cs-on-K antisite at 0 | −18.911 | 0.000 | 0.000 | −0.06 |
| K-on-Cs antisite at 0 | 19.074 | 0.000 | 0.000 | 0.22 |

The pair's cell lies −1320.3882 − (−1320.6135) = 0.225 eV from the perfect one, and its largest force ended at 0.059 eV/Å. The relaxation and the second sampling of k took 33 min of wall time on 16 CPU cores. Far apart the two are cheapest at charges 0 and 0, where they cost (−18.911) + (0.000) + (19.074) + (0.000) = 0.163 eV, counting each one's difference and its correction. Their binding energy is 0.163 − (0.225) = −0.06 ± 0.01 eV, where a positive value means that they attract. The error bar covers the k-points, the corrections and the three relaxations, and leaves out strain between images and the functional. An exchange adds and removes nothing, so the pair costs 0.23 eV under any conditions.

## The Cs-on-Tl antisite with the Tl-on-Cs antisite

The two sites are 4.16 Å apart in the perfect crystal. VASP printed this energy after each step of the relaxation, in eV, and then these last iterations.

```
   1 F= -.13199877E+04 E0= -.13199877E+04  d E =-.282320E-25
   1 F= -.13203133E+04 E0= -.13203133E+04  d E =-.132031E+04
   2 F= -.13203837E+04 E0= -.13203837E+04  d E =-.132038E+04
   3 F= -.13204206E+04 E0= -.13204206E+04  d E =-.132042E+04
   4 F= -.13204340E+04 E0= -.13204340E+04  d E =-.132043E+04
   5 F= -.13204433E+04 E0= -.13204433E+04  d E =-.132044E+04
   6 F= -.13204501E+04 E0= -.13204501E+04  d E =-.132045E+04
   7 F= -.13204526E+04 E0= -.13204526E+04  d E =-.132045E+04
   8 F= -.13204553E+04 E0= -.13204553E+04  d E =-.132046E+04
   9 F= -.13204558E+04 E0= -.13204558E+04  d E =-.132046E+04
   1 F= -.13204562E+04 E0= -.13204562E+04  d E =-.514693E-25

       N       E                     dE             d eps       ncg     rms          rms(c)
...
DAV:   4    -0.132045935371E+04    0.33584E-03   -0.19504E-01   872   0.927E-01    0.879E-01
DAV:   5    -0.132045915880E+04    0.19492E-03   -0.25198E-02   792   0.336E-01    0.575E-01
DAV:   6    -0.132045750109E+04    0.16577E-02   -0.28128E-03   912   0.174E-01    0.306E-01
DAV:   7    -0.132045628416E+04    0.12169E-02   -0.28109E-03   976   0.233E-01    0.123E-01
DAV:   8    -0.132045614436E+04    0.13979E-03   -0.19216E-03   800   0.105E-01    0.116E-01
DAV:   9    -0.132045618907E+04   -0.44708E-04   -0.12595E-03   720   0.694E-02
   1 F= -.13204562E+04 E0= -.13204562E+04  d E =-.514693E-25

  free  energy   TOTEN  =     -1320.45618907 eV
  energy  without entropy=    -1320.45618907  energy(sigma->0) =    -1320.45618907
```

With the other k-point the same atoms gave this.

```
   1 F= -.13204590E+04 E0= -.13204590E+04  d E =-.622258E-13
```

Among the native defects, the two relaxed states gave these values.

| State | E_defect − E_perfect (eV) | Far atoms' constant (V) | E_corr (eV) | E_f against the pure elements, at E_F = 0 (eV) |
|---|---|---|---|---|
| Cs-on-Tl antisite at 0 | 26.087 | 0.000 | 0.000 | −2.17 |
| Tl-on-Cs antisite at 0 | −25.911 | 0.000 | 0.000 | 2.35 |

The pair's cell lies −1320.4562 − (−1320.6135) = 0.157 eV from the perfect one, and its largest force ended at 0.036 eV/Å. The relaxation and the second sampling of k took 14 min of wall time on 16 CPU cores. Far apart the two are cheapest at charges 0 and 0, where they cost (26.087) + (0.000) + (−25.911) + (0.000) = 0.176 eV, counting each one's difference and its correction. Their binding energy is 0.176 − (0.157) = 0.02 ± 0.01 eV, where a positive value means that they attract. The error bar covers the k-points, the corrections and the three relaxations, and leaves out strain between images and the functional. An exchange adds and removes nothing, so the pair costs 0.16 eV under any conditions.

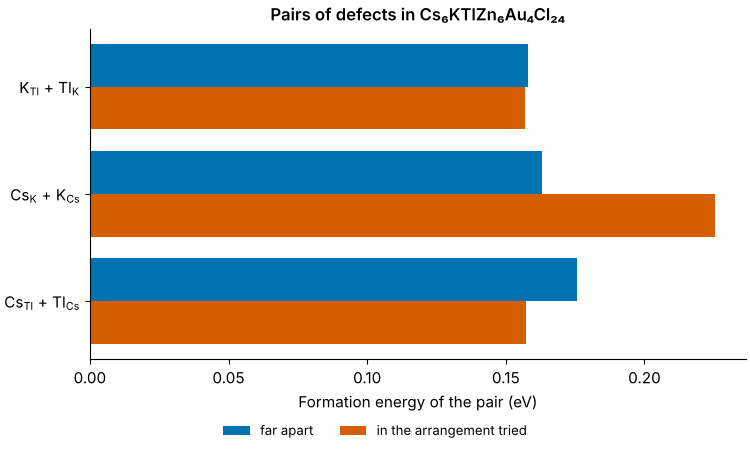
Each neutral pair's formation energy with its two defects far apart, and with the second on the nearest site of its kind to the first one's chosen site, which needn't be the closest pair in the crystal. The difference is their binding energy. A subscript is the site.

One arrangement of each pair was tried: the first defect on its chosen site, and the second on the nearest to that, which needn't be its own best. Another may bind more strongly.
